# Bound pairs of defects: Dy3V3Pb2F32, polymorph S1

The nominal charges in Dy3V3Pb2F32 are Dy +3, V +5, Pb +4 and F -1.

Defects of opposite charge attract, and two antisites that undo each other can sit side by side. So the cheapest neutral exchanges or pairs of vacancies were put in one cell and relaxed, the first on its chosen site and the second on the nearest site of its kind. A vacancy near its own interstitial wasn't tried. Such a pair may heal, but where it doesn't it can be much cheaper than the two apart. Such a cell is neutral, but its dipole still meets its images. That is taken away as for two point charges, of the size that the two have when apart, in the static permittivity, and half of it joins the error bar, taken at their nominal charges if those are larger.

The supercell of 120 atoms, the settings of VASP's r²SCAN+rVV10, the formation energy and the crystal's chemical potentials are those of the native point defects. There the perfect cell's energy was −1395.0920 eV, and HSE06's band edges gave E_v = −3.512 eV and a gap of 4.30 eV.

## The Dy-on-Pb antisite with the Pb-on-Dy antisite

The two sites are 3.78 Å apart in the perfect crystal. VASP printed this energy after each step of the relaxation, in eV, and then these last iterations.

```
   1 F= -.13929847E+04 E0= -.13929847E+04  d E =-.869605E-23
   1 F= -.13932600E+04 E0= -.13932600E+04  d E =-.139326E+04
   2 F= -.13940632E+04 E0= -.13940632E+04  d E =-.139406E+04
   3 F= -.13941853E+04 E0= -.13941853E+04  d E =-.139419E+04
   4 F= -.13943210E+04 E0= -.13943210E+04  d E =-.139432E+04
   5 F= -.13943313E+04 E0= -.13943313E+04  d E =-.139433E+04
   6 F= -.13943478E+04 E0= -.13943478E+04  d E =-.139435E+04
   7 F= -.13943509E+04 E0= -.13943509E+04  d E =-.139435E+04
   8 F= -.13943554E+04 E0= -.13943554E+04  d E =-.139436E+04
   9 F= -.13943591E+04 E0= -.13943591E+04  d E =-.139436E+04
  10 F= -.13943607E+04 E0= -.13943607E+04  d E =-.139436E+04
  11 F= -.13943606E+04 E0= -.13943606E+04  d E =-.139436E+04
   1 F= -.13943609E+04 E0= -.13943609E+04  d E =-.129068E-14

       N       E                     dE             d eps       ncg     rms          rms(c)
...
DAV:   4    -0.139436619630E+04    0.82323E-02   -0.45627E-02  1360   0.787E-01    0.354E-01
DAV:   5    -0.139436404596E+04    0.21503E-02   -0.18206E-02  1280   0.390E-01    0.221E-01
DAV:   6    -0.139436231705E+04    0.17289E-02   -0.52038E-03  1240   0.242E-01    0.137E-01
DAV:   7    -0.139436137966E+04    0.93739E-03   -0.13348E-03   824   0.174E-01    0.710E-02
DAV:   8    -0.139436093363E+04    0.44602E-03   -0.14367E-03   832   0.167E-01    0.706E-02
DAV:   9    -0.139436088763E+04    0.46004E-04   -0.14471E-03   872   0.110E-01
   1 F= -.13943609E+04 E0= -.13943609E+04  d E =-.129068E-14

  free  energy   TOTEN  =     -1394.36088763 eV
  energy  without entropy=    -1394.36088763  energy(sigma->0) =    -1394.36088763
```

With the other k-point the same atoms gave this.

```
   1 F= -.13943687E+04 E0= -.13943687E+04  d E =-.638765E-21
```

Among the native defects, the two relaxed states gave these values.

| State | E_defect − E_perfect (eV) | Far atoms' constant (V) | E_corr (eV) | E_f against the pure elements, at E_F = 0 (eV) |
|---|---|---|---|---|
| Dy-on-Pb antisite at −1 | 15.350 | 0.044 | 0.249 | −5.06 |
| Pb-on-Dy antisite at +1 | −14.822 | −0.040 | 0.245 | 6.08 |

The pair's cell lies −1394.3609 − (−1395.0920) = 0.731 eV from the perfect one, and its largest force ended at 0.030 eV/Å. The relaxation and the second sampling of k took 56 min of wall time on 16 CPU cores. Far apart the two are cheapest at charges −1 and +1, where they cost (15.350) + (0.249) + (−14.822) + (0.245) = 1.022 eV, counting each one's difference and its correction. Two such point charges attract by 0.501 eV among their images and by 0.493 eV alone, so +0.008 eV is added to the pair's cell. Their binding energy is 1.022 − (0.739) = 0.28 ± 0.09 eV, where a positive value means that they attract. The error bar covers the k-points, the corrections and the three relaxations, and leaves out strain between images and the functional. An exchange adds and removes nothing, so the pair costs 0.74 eV under any conditions.

## The Pb-on-V antisite with the V-on-Pb antisite

The two sites are 4.60 Å apart in the perfect crystal. VASP printed this energy after each step of the relaxation, in eV, and then these last iterations.

```
   1 F= -.13820148E+04 E0= -.13820063E+04  d E =-.169793E-01
   1 F= -.13905545E+04 E0= -.13905541E+04  d E =-.139055E+04
   2 F= -.13923770E+04 E0= -.13923770E+04  d E =-.139238E+04
   3 F= -.13926877E+04 E0= -.13926877E+04  d E =-.139269E+04
   4 F= -.13928089E+04 E0= -.13928089E+04  d E =-.139281E+04
   5 F= -.13928748E+04 E0= -.13928748E+04  d E =-.139287E+04
   6 F= -.13928939E+04 E0= -.13928939E+04  d E =-.139289E+04
   7 F= -.13929092E+04 E0= -.13929092E+04  d E =-.139291E+04
   8 F= -.13929236E+04 E0= -.13929236E+04  d E =-.139292E+04
   9 F= -.13929465E+04 E0= -.13929465E+04  d E =-.139295E+04
  10 F= -.13929597E+04 E0= -.13929597E+04  d E =-.139296E+04
  11 F= -.13929935E+04 E0= -.13929935E+04  d E =-.139299E+04
  12 F= -.13930222E+04 E0= -.13930222E+04  d E =-.139302E+04
  13 F= -.13931116E+04 E0= -.13931116E+04  d E =-.139311E+04
  14 F= -.13932176E+04 E0= -.13932176E+04  d E =-.139322E+04
  15 F= -.13933091E+04 E0= -.13933091E+04  d E =-.139331E+04
  16 F= -.13933713E+04 E0= -.13933713E+04  d E =-.139337E+04
  17 F= -.13933970E+04 E0= -.13933970E+04  d E =-.139340E+04
  18 F= -.13934249E+04 E0= -.13934249E+04  d E =-.139342E+04
  19 F= -.13934367E+04 E0= -.13934367E+04  d E =-.139344E+04
  20 F= -.13934475E+04 E0= -.13934475E+04  d E =-.139345E+04
  21 F= -.13934529E+04 E0= -.13934529E+04  d E =-.139345E+04
  22 F= -.13934561E+04 E0= -.13934561E+04  d E =-.139346E+04
  23 F= -.13934561E+04 E0= -.13934561E+04  d E =-.139346E+04
  24 F= -.13934635E+04 E0= -.13934635E+04  d E =-.139346E+04
  25 F= -.13934542E+04 E0= -.13934542E+04  d E =-.139345E+04
  26 F= -.13934677E+04 E0= -.13934677E+04  d E =-.139347E+04
  27 F= -.13934678E+04 E0= -.13934678E+04  d E =-.139347E+04
  28 F= -.13926772E+04 E0= -.13926772E+04  d E =-.139268E+04
  29 F= -.13934270E+04 E0= -.13934270E+04  d E =-.139343E+04
  30 F= -.13934647E+04 E0= -.13934647E+04  d E =-.139346E+04
  31 F= -.13934506E+04 E0= -.13934506E+04  d E =-.139345E+04
   1 F= -.13934515E+04 E0= -.13934515E+04  d E =-.207688E-13
   1 F= -.13934689E+04 E0= -.13934689E+04  d E =-.259664E-49

       N       E                     dE             d eps       ncg     rms          rms(c)
DAV:   1    -0.139346884429E+04   -0.13935E+04   -0.31421E-04   528   0.405E-02    0.500E-02
DAV:   2    -0.139346885085E+04   -0.65591E-05   -0.85558E-05   504   0.258E-02    0.308E-02
DAV:   3    -0.139346885331E+04   -0.24626E-05   -0.31205E-05   504   0.140E-02
   1 F= -.13934689E+04 E0= -.13934689E+04  d E =-.259664E-49

  free  energy   TOTEN  =     -1393.46885331 eV
  energy  without entropy=    -1393.46885331  energy(sigma->0) =    -1393.46885331
```

With the other k-point the same atoms gave this.

```
   1 F= -.13934744E+04 E0= -.13934744E+04  d E =-.187787E-54
```

Among the native defects, the two relaxed states gave these values.

| State | E_defect − E_perfect (eV) | Far atoms' constant (V) | E_corr (eV) | E_f against the pure elements, at E_F = 0 (eV) |
|---|---|---|---|---|
| Pb-on-V antisite at −1 | −35.835 | −0.137 | 0.068 | 9.83 |
| V-on-Pb antisite at +1 | 37.543 | 0.113 | 0.092 | −7.96 |

The pair's cell lies −1393.4688 − (−1395.0920) = 1.623 eV from the perfect one, and its largest force ended at 0.075 eV/Å. The relaxation and the second sampling of k took 185 min of wall time on 16 CPU cores. Far apart the two are cheapest at charges −1 and +1, where they cost (−35.835) + (0.068) + (37.543) + (0.092) = 1.868 eV, counting each one's difference and its correction. Two such point charges attract by 0.403 eV among their images and by 0.363 eV alone, so +0.041 eV is added to the pair's cell. Their binding energy is 1.868 − (1.664) = 0.20 ± 0.17 eV, where a positive value means that they attract. The error bar covers the k-points, the corrections and the three relaxations, and leaves out strain between images and the functional. An exchange adds and removes nothing, so the pair costs 1.66 eV under any conditions.

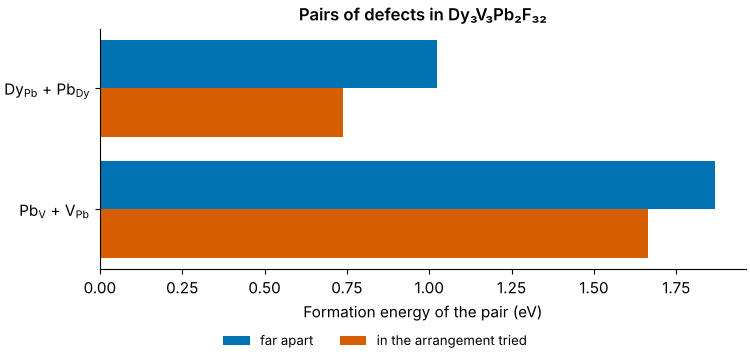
Each neutral pair's formation energy with its two defects far apart, and with the second on the nearest site of its kind to the first one's chosen site, which needn't be the closest pair in the crystal. The difference is their binding energy. A subscript is the site.

One arrangement of each pair was tried: the first defect on its chosen site, and the second on the nearest to that, which needn't be its own best. Another may bind more strongly.
